# The electronic structure of Au5I4Cl, state by state (part 2 of 2)

The nominal charges in Au5I4Cl are Au +1, I -1 and Cl -1. A search with a learned interatomic potential found its low states, of which a few were chosen to stand for the rest. The states were relaxed in DFT (VASP 6.6.1, r²SCAN+rVV10, PAW, a cutoff of 600 eV, no spin-orbit coupling and no U), keeping their symmetry. They were picked by the potential's energies, as the lowest states of the close polymorphs and of some unlike ones, with samples of the orderings, so some low states are left out. The relaxations used a coarser k-mesh than the final energies and bands. A structure is given by its space group, its conventional cell in Å and degrees, and one atom of each site, with its Wyckoff position and fractional coordinates. Wave vectors and meshes refer to the primitive cell that was calculated, which isn't always the one printed. An atom's neighbours are those within 1.2 times the distance of its nearest, with each distance scaled by the two atoms' covalent radii, and any within the sum of those radii.

F2-186, an ordering of polymorph F2, has 40 atoms in the cell that was calculated.
Its relaxation, from the learned potential's structure, with the volume in Å³/atom, the pressure in GPa, the largest force in eV/Å and the energy in meV/atom above the last step's:
30.497 +1.77 1.452 +34.51
31.111 +1.45 1.423 +33.64
31.113 +1.26 1.076 +18.95
31.002 +0.78 0.670 +7.44
31.037 +0.20 0.305 +1.31
31.089 -0.02 0.538 +2.35
31.049 -0.15 0.332 +1.07
31.072 -0.12 0.185 +0.39
31.094 +0.03 0.375 +0.60
31.055 +0.01 0.235 +0.16
31.074 +0.01 0.132 +0.29
31.100 -0.07 0.148 +0.07
31.096 -0.07 0.059 +0.12
31.086 -0.04 0.059 +0.02
31.042 -0.06 0.089 +0.01
31.018 -0.04 0.038 0.00
Relaxed:
P1; a 10.978, b 11.089, c 11.731, α 95.4, β 99.8, γ 116.1
Au 0.447 0.649 0.697
Au 0.601 0.199 0.101
Au 0.354 0.950 0.103
Au 0.500 0.497 0.501
Au 0.748 0.751 0.497
Au 0.403 0.801 0.902
Au 0.648 0.049 0.897
Au 0.298 0.098 0.299
Au 0.550 0.348 0.301
Au 0.699 0.900 0.697
Au 0.947 0.148 0.702
Au 0.106 0.703 0.102
Au 0.853 0.452 0.098
Au 0.998 0.999 0.500
Au 0.249 0.245 0.504
Au 0.897 0.299 0.898
Au 0.150 0.551 0.902
Au 0.799 0.599 0.298
Au 0.050 0.854 0.296
Au 0.199 0.401 0.700
I 0.451 0.833 0.569
I 0.242 0.066 0.640
I 0.752 0.931 0.364
I 0.656 0.868 0.022
I 0.643 0.239 0.782
I 0.544 0.160 0.424
I 0.451 0.469 0.826
I 0.946 0.330 0.577
I 0.851 0.266 0.223
I 0.858 0.647 0.983
I 0.753 0.574 0.628
I 0.248 0.422 0.371
I 0.149 0.360 0.020
I 0.152 0.740 0.781
I 0.054 0.672 0.419
I 0.546 0.527 0.171
Cl 0.931 0.972 0.811
Cl 0.341 0.775 0.208
Cl 0.364 0.123 0.997
Cl 0.067 0.030 0.185
Au has 2 I/Cl at 2.36–2.64 Å.
By those neighbours, the Au polyhedra share corners with one another and form chains. All the bonds between cations and anions together form chains.

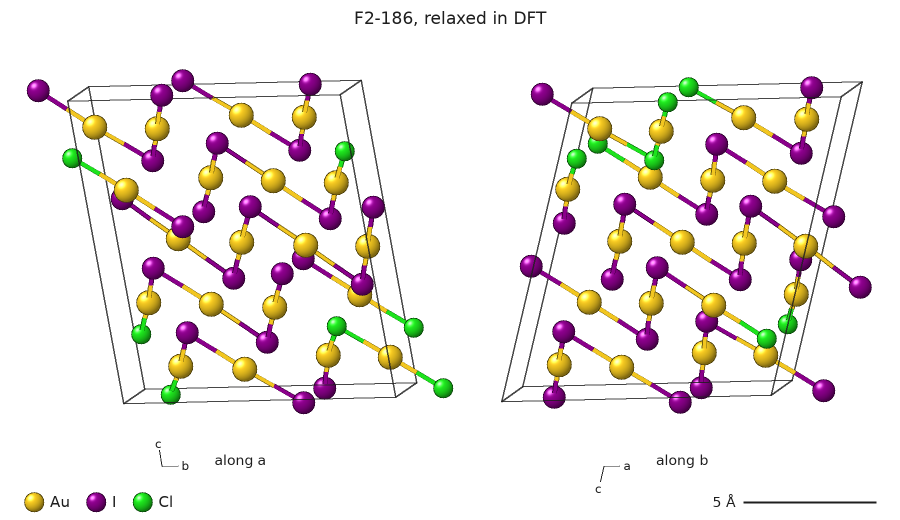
F2-186, relaxed in DFT, seen along a (left) and along b (right), with its conventional cell outlined.

Volume 31.02 Å³/atom. Energy +5.7 meV/atom above DFT's lowest, where the learned potential had +6.1 above its own lowest of these.
On the final k-mesh, 3×3×2, the largest force is 0.054 eV/Å.
The gap is 1.57 eV, and the smallest direct one 1.66 eV.
The valence top lies at k = (-0.333, 0.333, 0.500) in the calculated cell's axes, and is, by the weights at the k-mesh's own edge, 56% Au d, 37% I p, 4% Cl p and 3% Au s. Its inverse masses along x, y and z are 1.94, 2.80 and 1.25 per electron mass.
The conduction bottom lies at k = (0.000, 0.333, 0.500) in the calculated cell's axes, and is, by the weights at the k-mesh's own edge, 29% Au s, 27% I p, 16% Au d, 14% Au p and 8% I d. Its inverse masses along x, y and z are 2.14, 1.68 and 1.10 per electron mass.
The relaxation and the bands in r²SCAN+rVV10 took 14152 s on 16 CPU cores (AMD EPYC).
In our DFT code, on that code's own k-mesh, r²SCAN without rVV10 gives a gap of 1.48 eV and the hybrid with 16.3% exact exchange 2.43 eV. That share is 1/ε∞, with ε∞ = 6.12 from r²SCAN's linear response for F1-1, since this one's own ε∞ wasn't calculated. Adding the shift gives 2.52 eV.
The density of states per eV and atom, smeared by 0.1 eV, against the energy in eV from the valence top. An orbital's share counts only what lies in the atoms' spheres. Energies with no states are left out. Columns: total, Au s, Au p, Au d, Cl p, I p, I d.
-7.0: 0.07 0.01 0.00 0.02 0.01 0.01 0.00
-6.8: 0.24 0.02 0.00 0.07 0.03 0.02 0.00
-6.6: 0.36 0.02 0.00 0.11 0.03 0.04 0.00
-6.4: 0.55 0.03 0.00 0.17 0.04 0.08 0.00
-6.2: 0.84 0.05 0.00 0.26 0.06 0.13 0.00
-6.0: 0.75 0.04 0.01 0.22 0.05 0.13 0.00
-5.8: 0.74 0.04 0.01 0.23 0.04 0.15 0.00
-5.6: 0.72 0.04 0.00 0.25 0.02 0.16 0.01
-5.4: 0.75 0.03 0.00 0.33 0.02 0.13 0.01
-5.2: 0.80 0.02 0.00 0.45 0.03 0.06 0.00
-5.0: 1.43 0.02 0.01 0.85 0.05 0.09 0.00
-4.8: 2.38 0.03 0.03 1.46 0.06 0.18 0.00
-4.6: 2.18 0.03 0.03 1.35 0.04 0.17 0.01
-4.4: 1.67 0.02 0.04 0.96 0.04 0.16 0.00
-4.2: 1.32 0.02 0.04 0.69 0.03 0.17 0.00
-4.0: 1.40 0.01 0.04 0.74 0.03 0.18 0.00
-3.8: 1.64 0.03 0.04 0.95 0.03 0.17 0.00
-3.6: 1.70 0.03 0.03 1.11 0.02 0.12 0.00
-3.4: 2.01 0.03 0.03 1.45 0.03 0.10 0.00
-3.2: 1.93 0.01 0.02 1.42 0.04 0.11 0.00
-3.0: 1.95 0.01 0.02 1.46 0.04 0.11 0.00
-2.8: 2.43 0.02 0.03 1.81 0.04 0.15 0.00
-2.6: 1.91 0.02 0.03 1.25 0.04 0.21 0.00
-2.4: 1.54 0.01 0.03 0.83 0.06 0.25 0.00
-2.2: 1.30 0.01 0.03 0.58 0.07 0.26 0.00
-2.0: 1.08 0.01 0.02 0.40 0.06 0.26 0.00
-1.8: 0.98 0.01 0.02 0.36 0.03 0.27 0.00
-1.6: 1.04 0.01 0.01 0.38 0.02 0.31 0.00
-1.4: 0.92 0.02 0.01 0.28 0.01 0.32 0.00
-1.2: 0.85 0.02 0.01 0.25 0.01 0.31 0.00
-1.0: 0.86 0.02 0.01 0.29 0.01 0.28 0.00
-0.8: 0.73 0.02 0.01 0.32 0.01 0.19 0.00
-0.6: 0.53 0.02 0.00 0.27 0.01 0.11 0.00
-0.4: 0.31 0.01 0.00 0.16 0.01 0.07 0.00
-0.2: 0.06 0.00 0.00 0.03 0.00 0.01 0.00
0.0: 0.02 0.00 0.00 0.01 0.00 0.01 0.00
1.4: 0.01 0.00 0.00 0.00 0.00 0.00 0.00
1.6: 0.17 0.02 0.01 0.02 0.00 0.03 0.01
1.8: 0.49 0.07 0.02 0.06 0.01 0.08 0.02
2.0: 0.52 0.07 0.03 0.06 0.01 0.08 0.02
2.2: 0.66 0.08 0.03 0.08 0.02 0.11 0.02
2.4: 0.85 0.09 0.05 0.11 0.03 0.15 0.02
2.6: 0.78 0.08 0.05 0.10 0.02 0.15 0.02
2.8: 0.70 0.07 0.05 0.08 0.02 0.14 0.02
3.0: 0.49 0.06 0.05 0.04 0.01 0.08 0.01
3.2: 0.41 0.05 0.05 0.03 0.01 0.04 0.01
3.4: 0.34 0.04 0.05 0.02 0.01 0.03 0.01
3.6: 0.22 0.03 0.03 0.02 0.00 0.02 0.01
3.8: 0.25 0.03 0.04 0.02 0.00 0.02 0.01
4.0: 0.33 0.02 0.06 0.02 0.00 0.01 0.01
4.2: 0.45 0.03 0.09 0.03 0.00 0.02 0.02
4.4: 0.26 0.02 0.05 0.02 0.00 0.01 0.01
4.6: 0.18 0.01 0.03 0.01 0.00 0.01 0.01
4.8: 0.16 0.01 0.02 0.01 0.00 0.00 0.01
5.0: 0.24 0.01 0.03 0.02 0.00 0.01 0.01
5.2: 0.26 0.02 0.04 0.02 0.00 0.01 0.01
5.4: 0.20 0.01 0.03 0.01 0.00 0.01 0.01
5.6: 0.23 0.02 0.03 0.02 0.00 0.01 0.01
5.8: 0.22 0.03 0.02 0.01 0.00 0.01 0.01
6.0: 0.24 0.03 0.02 0.01 0.00 0.01 0.02
6.2: 0.33 0.02 0.03 0.02 0.00 0.01 0.02
6.4: 0.41 0.02 0.04 0.02 0.00 0.01 0.03
6.6: 0.58 0.02 0.05 0.02 0.00 0.02 0.05
6.8: 0.71 0.02 0.05 0.03 0.00 0.02 0.07

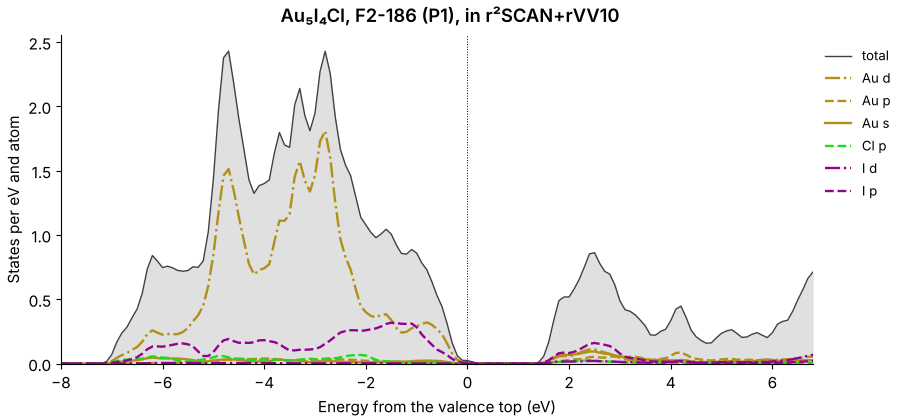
Density of states of F2-186, smeared by 0.1 eV. The gap on the k-mesh is 1.57 eV. The valence top has most weight on Au d, and the conduction bottom on Au s. No bands along a path were calculated for this cell of 40 atoms.

F2-19, an ordering of polymorph F2, has 40 atoms in the cell that was calculated.
Its relaxation, from the learned potential's structure, with the volume in Å³/atom, the pressure in GPa, the largest force in eV/Å and the energy in meV/atom above the last step's:
30.431 +1.11 0.352 +3.88
31.044 +0.81 0.349 +3.79
30.911 +0.29 0.131 +0.65
30.745 +0.06 0.017 +0.03
30.870 -0.01 0.021 0.00
Relaxed:
P1; a 10.981, b 11.079, c 11.683, α 95.4, β 99.9, γ 116.0
Au 0.452 0.653 0.699
Au 0.602 0.202 0.101
Au 0.347 0.948 0.102
Au 0.502 0.501 0.501
Au 0.753 0.750 0.502
Au 0.402 0.801 0.903
Au 0.651 0.048 0.904
Au 0.297 0.100 0.298
Au 0.551 0.350 0.301
Au 0.701 0.899 0.702
Au 0.950 0.148 0.698
Au 0.102 0.701 0.099
Au 0.848 0.448 0.101
Au 0.999 0.997 0.500
Au 0.253 0.253 0.498
Au 0.897 0.299 0.898
Au 0.148 0.551 0.897
Au 0.803 0.601 0.301
Au 0.048 0.851 0.298
Au 0.196 0.399 0.696
I 0.949 0.967 0.830
I 0.350 0.134 0.980
I 0.250 0.063 0.618
I 0.647 0.876 0.046
I 0.645 0.222 0.766
I 0.550 0.150 0.407
I 0.041 0.044 0.188
I 0.448 0.472 0.826
I 0.945 0.323 0.562
I 0.852 0.633 0.977
I 0.755 0.563 0.621
I 0.253 0.446 0.381
I 0.145 0.374 0.033
I 0.157 0.732 0.763
I 0.058 0.660 0.411
I 0.550 0.544 0.186
Cl 0.471 0.829 0.586
Cl 0.334 0.769 0.210
Cl 0.762 0.927 0.397
Cl 0.836 0.273 0.210
Au has 2 I/Cl at 2.39–2.65 Å.
By those neighbours, the Au polyhedra share corners with one another and form chains. All the bonds between cations and anions together form chains.

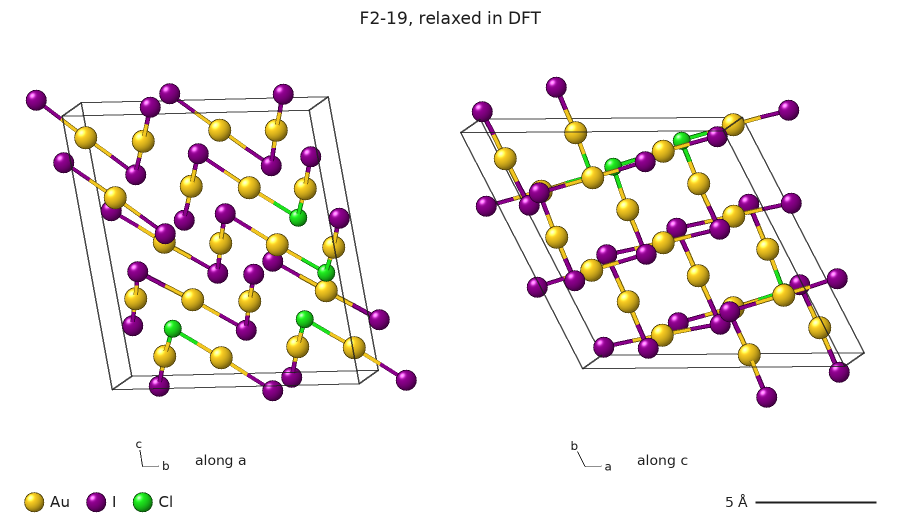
F2-19, relaxed in DFT, seen along a (left) and along c (right), with its conventional cell outlined.

Volume 30.87 Å³/atom. Energy +4.0 meV/atom above DFT's lowest, where the learned potential had +4.5 above its own lowest of these.
On the final k-mesh, 3×3×2, the largest force is 0.058 eV/Å.
The gap is 1.54 eV, and the smallest direct one 1.62 eV.
The valence top lies at k = (-0.333, 0.333, 0.500) in the calculated cell's axes, and is, by the weights at the k-mesh's own edge, 56% Au d, 37% I p, 4% Cl p and 3% Au s. Its inverse masses along x, y and z are 1.87, 2.90 and 1.29 per electron mass.
The conduction bottom lies at k = (0.333, 0.000, 0.500) in the calculated cell's axes, and is, by the weights at the k-mesh's own edge, 28% Au s, 25% I p, 17% Au d, 15% Au p and 8% I d. Its inverse masses along x, y and z are 1.09, 2.93 and 1.19 per electron mass.
The relaxation and the bands in r²SCAN+rVV10 took 5306 s on 16 CPU cores (AMD EPYC).
In our DFT code, on that code's own k-mesh, r²SCAN without rVV10 gives a gap of 1.45 eV and the hybrid with 16.3% exact exchange 2.40 eV. That share is 1/ε∞, with ε∞ = 6.12 from r²SCAN's linear response for F1-1, since this one's own ε∞ wasn't calculated. Adding the shift gives 2.50 eV.
The density of states per eV and atom, smeared by 0.1 eV, against the energy in eV from the valence top. An orbital's share counts only what lies in the atoms' spheres. Energies with no states are left out. Columns: total, Cl p, I p, I d, Au s, Au p, Au d.
-7.0: 0.04 0.00 0.00 0.00 0.00 0.00 0.01
-6.8: 0.19 0.01 0.02 0.00 0.01 0.00 0.05
-6.6: 0.40 0.04 0.04 0.00 0.03 0.00 0.12
-6.4: 0.56 0.04 0.08 0.00 0.03 0.00 0.18
-6.2: 0.76 0.04 0.13 0.00 0.04 0.00 0.23
-6.0: 0.99 0.08 0.16 0.00 0.05 0.01 0.30
-5.8: 0.69 0.04 0.12 0.00 0.04 0.00 0.21
-5.6: 0.65 0.01 0.14 0.00 0.03 0.00 0.22
-5.4: 0.73 0.02 0.13 0.01 0.03 0.00 0.32
-5.2: 0.86 0.03 0.06 0.00 0.02 0.00 0.50
-5.0: 1.45 0.04 0.09 0.00 0.02 0.01 0.87
-4.8: 2.32 0.04 0.18 0.00 0.03 0.03 1.45
-4.6: 2.15 0.03 0.18 0.01 0.03 0.03 1.33
-4.4: 1.74 0.04 0.18 0.00 0.02 0.04 0.98
-4.2: 1.37 0.04 0.18 0.00 0.02 0.04 0.70
-4.0: 1.36 0.03 0.17 0.00 0.01 0.04 0.72
-3.8: 1.62 0.03 0.17 0.00 0.03 0.03 0.94
-3.6: 1.69 0.02 0.12 0.00 0.03 0.03 1.11
-3.4: 2.00 0.02 0.10 0.00 0.02 0.03 1.45
-3.2: 1.87 0.03 0.10 0.00 0.01 0.02 1.38
-3.0: 2.00 0.04 0.12 0.00 0.01 0.02 1.49
-2.8: 2.47 0.04 0.16 0.00 0.02 0.03 1.82
-2.6: 1.95 0.05 0.21 0.00 0.02 0.03 1.27
-2.4: 1.48 0.05 0.25 0.00 0.01 0.03 0.79
-2.2: 1.35 0.09 0.26 0.00 0.01 0.03 0.58
-2.0: 1.05 0.06 0.26 0.00 0.01 0.02 0.38
-1.8: 0.94 0.03 0.26 0.00 0.01 0.02 0.35
-1.6: 1.07 0.02 0.32 0.00 0.01 0.01 0.39
-1.4: 0.89 0.01 0.30 0.00 0.02 0.01 0.27
-1.2: 0.89 0.01 0.32 0.00 0.02 0.01 0.26
-1.0: 0.84 0.01 0.27 0.00 0.02 0.01 0.29
-0.8: 0.71 0.01 0.18 0.00 0.02 0.01 0.31
-0.6: 0.53 0.01 0.11 0.00 0.02 0.00 0.27
-0.4: 0.31 0.01 0.06 0.00 0.01 0.00 0.16
-0.2: 0.06 0.00 0.01 0.00 0.00 0.00 0.03
0.0: 0.02 0.00 0.01 0.00 0.00 0.00 0.01
1.4: 0.02 0.00 0.00 0.00 0.00 0.00 0.00
1.6: 0.23 0.01 0.03 0.01 0.03 0.01 0.03
1.8: 0.51 0.02 0.08 0.02 0.07 0.02 0.06
2.0: 0.49 0.01 0.08 0.01 0.06 0.03 0.05
2.2: 0.59 0.02 0.10 0.02 0.07 0.03 0.08
2.4: 0.81 0.02 0.15 0.02 0.09 0.05 0.10
2.6: 0.81 0.02 0.16 0.02 0.09 0.05 0.10
2.8: 0.70 0.02 0.14 0.02 0.08 0.05 0.08
3.0: 0.49 0.01 0.08 0.01 0.06 0.05 0.04
3.2: 0.42 0.01 0.05 0.01 0.05 0.06 0.03
3.4: 0.33 0.01 0.03 0.01 0.04 0.05 0.02
3.6: 0.23 0.00 0.02 0.01 0.03 0.03 0.02
3.8: 0.24 0.00 0.02 0.01 0.03 0.03 0.02
4.0: 0.34 0.00 0.02 0.01 0.03 0.06 0.02
4.2: 0.45 0.00 0.02 0.02 0.03 0.09 0.03
4.4: 0.27 0.00 0.01 0.01 0.02 0.05 0.02
4.6: 0.18 0.00 0.01 0.01 0.01 0.03 0.01
4.8: 0.15 0.00 0.00 0.01 0.01 0.02 0.01
5.0: 0.23 0.00 0.01 0.01 0.01 0.03 0.02
5.2: 0.28 0.00 0.01 0.01 0.02 0.04 0.02
5.4: 0.19 0.00 0.00 0.01 0.01 0.03 0.01
5.6: 0.20 0.00 0.01 0.01 0.02 0.03 0.01
5.8: 0.24 0.00 0.01 0.01 0.03 0.02 0.01
6.0: 0.24 0.00 0.01 0.02 0.03 0.02 0.01
6.2: 0.31 0.00 0.01 0.02 0.02 0.03 0.02
6.4: 0.41 0.00 0.01 0.04 0.02 0.04 0.02
6.6: 0.60 0.00 0.02 0.05 0.03 0.05 0.02
6.8: 0.72 0.00 0.02 0.07 0.02 0.05 0.03

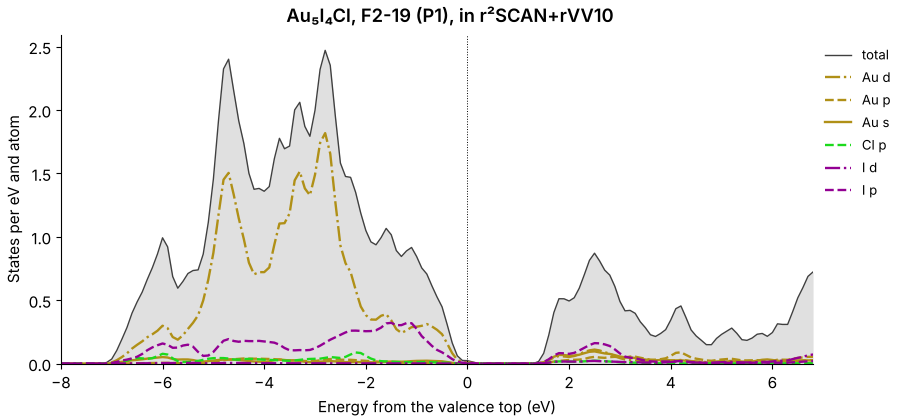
Density of states of F2-19, smeared by 0.1 eV. The gap on the k-mesh is 1.54 eV. The valence top has most weight on Au d, and the conduction bottom on Au s. No bands along a path were calculated for this cell of 40 atoms.

F2-64, an ordering of polymorph F2, has 40 atoms in the cell that was calculated.
Its relaxation, from the learned potential's structure, with the volume in Å³/atom, the pressure in GPa, the largest force in eV/Å and the energy in meV/atom above the last step's:
30.497 +1.82 1.741 +35.52
31.111 +1.48 1.739 +34.50
31.119 +1.30 1.396 +20.28
30.998 +0.81 0.802 +7.45
30.903 +0.20 0.362 +1.50
30.975 +0.07 0.726 +1.32
30.985 +0.03 0.498 +0.64
31.017 -0.11 0.347 +0.90
31.007 -0.08 0.189 +0.64
31.016 0.00 0.281 +0.37
30.997 -0.02 0.103 +0.44
30.987 -0.03 0.120 +0.30
30.995 -0.03 0.135 +0.23
31.007 0.00 0.075 +0.12
30.982 +0.01 0.079 +0.13
31.000 -0.02 0.056 +0.05
31.027 -0.04 0.051 +0.08
31.011 -0.02 0.033 0.00
Relaxed:
P1; a 10.960, b 11.117, c 11.735, α 95.5, β 99.7, γ 116.2
Au 0.449 0.650 0.700
Au 0.600 0.199 0.099
Au 0.350 0.948 0.102
Au 0.501 0.499 0.499
Au 0.748 0.752 0.497
Au 0.402 0.802 0.901
Au 0.649 0.054 0.895
Au 0.297 0.100 0.299
Au 0.549 0.354 0.296
Au 0.698 0.902 0.696
Au 0.949 0.151 0.698
Au 0.101 0.698 0.102
Au 0.849 0.449 0.102
Au 0.000 0.000 0.500
Au 0.250 0.247 0.503
Au 0.899 0.301 0.899
Au 0.150 0.547 0.902
Au 0.794 0.601 0.297
Au 0.051 0.852 0.297
Au 0.200 0.399 0.701
I 0.448 0.831 0.571
I 0.355 0.759 0.220
I 0.344 0.136 0.984
I 0.246 0.065 0.633
I 0.753 0.932 0.364
I 0.660 0.872 0.017
I 0.651 0.240 0.771
I 0.549 0.173 0.422
I 0.448 0.468 0.830
I 0.851 0.264 0.227
I 0.848 0.640 0.986
I 0.753 0.577 0.632
I 0.248 0.425 0.372
I 0.147 0.357 0.023
I 0.148 0.729 0.776
I 0.044 0.668 0.420
Cl 0.933 0.978 0.806
Cl 0.064 0.028 0.188
Cl 0.965 0.322 0.589
Cl 0.560 0.529 0.186
Au has 2 I/Cl at 2.36–2.64 Å.
By those neighbours, the Au polyhedra share corners with one another and form chains. All the bonds between cations and anions together form chains.

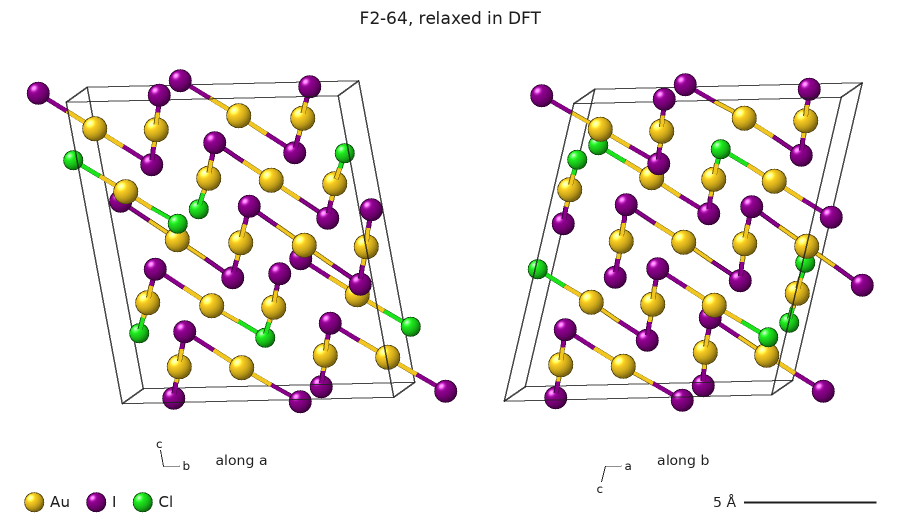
F2-64, relaxed in DFT, seen along a (left) and along b (right), with its conventional cell outlined.

Volume 31.01 Å³/atom. Energy +4.7 meV/atom above DFT's lowest, where the learned potential had +5.3 above its own lowest of these.
On the final k-mesh, 3×3×2, the largest force is 0.049 eV/Å.
The gap is 1.60 eV, and the smallest direct one 1.63 eV.
The valence top lies at k = (-0.333, 0.333, 0.500) in the calculated cell's axes, and is, by the weights at the k-mesh's own edge, 56% Au d, 37% I p and 4% Cl p. Its inverse masses along x, y and z are 1.89, 2.86 and 1.20 per electron mass.
The conduction bottom lies at k = (0.000, 0.333, 0.500) in the calculated cell's axes, and is, by the weights at the k-mesh's own edge, 28% I p, 28% Au s, 15% Au p, 15% Au d and 8% I d. Its inverse masses along x, y and z are 2.05, 2.19 and 1.09 per electron mass.
The relaxation and the bands in r²SCAN+rVV10 took 20786 s on 16 CPU cores (AMD EPYC).
In our DFT code, on that code's own k-mesh, r²SCAN without rVV10 gives a gap of 1.46 eV and the hybrid with 16.3% exact exchange 2.42 eV. That share is 1/ε∞, with ε∞ = 6.12 from r²SCAN's linear response for F1-1, since this one's own ε∞ wasn't calculated. Adding the shift gives 2.55 eV.
The density of states per eV and atom, smeared by 0.1 eV, against the energy in eV from the valence top. An orbital's share counts only what lies in the atoms' spheres. Energies with no states are left out. Columns: total, Au s, Au p, Au d, Cl p, I p, I d.
-7.0: 0.07 0.01 0.00 0.02 0.01 0.01 0.00
-6.8: 0.26 0.02 0.00 0.07 0.03 0.02 0.00
-6.6: 0.27 0.02 0.00 0.08 0.02 0.03 0.00
-6.4: 0.61 0.04 0.00 0.19 0.04 0.09 0.00
-6.2: 0.86 0.05 0.01 0.27 0.06 0.13 0.00
-6.0: 0.80 0.04 0.01 0.24 0.06 0.13 0.00
-5.8: 0.61 0.03 0.01 0.18 0.03 0.13 0.00
-5.6: 0.67 0.03 0.00 0.23 0.01 0.15 0.01
-5.4: 0.80 0.03 0.00 0.35 0.02 0.15 0.01
-5.2: 0.80 0.02 0.00 0.45 0.03 0.07 0.00
-5.0: 1.50 0.02 0.01 0.88 0.05 0.09 0.00
-4.8: 2.34 0.03 0.03 1.44 0.06 0.17 0.00
-4.6: 2.12 0.03 0.03 1.31 0.04 0.17 0.00
-4.4: 1.67 0.03 0.04 0.97 0.03 0.16 0.00
-4.2: 1.41 0.02 0.04 0.72 0.04 0.18 0.00
-4.0: 1.40 0.01 0.04 0.74 0.04 0.18 0.00
-3.8: 1.60 0.03 0.03 0.93 0.03 0.16 0.00
-3.6: 1.70 0.03 0.03 1.11 0.02 0.12 0.00
-3.4: 2.00 0.03 0.03 1.45 0.02 0.10 0.00
-3.2: 1.88 0.02 0.02 1.41 0.03 0.09 0.00
-3.0: 1.86 0.01 0.02 1.40 0.03 0.12 0.00
-2.8: 2.47 0.02 0.03 1.83 0.04 0.17 0.00
-2.6: 2.00 0.02 0.03 1.31 0.04 0.22 0.00
-2.4: 1.52 0.01 0.03 0.83 0.05 0.25 0.00
-2.2: 1.38 0.01 0.03 0.59 0.08 0.28 0.00
-2.0: 1.07 0.01 0.02 0.40 0.07 0.25 0.00
-1.8: 0.94 0.01 0.02 0.35 0.03 0.26 0.00
-1.6: 1.06 0.01 0.01 0.39 0.02 0.32 0.00
-1.4: 0.90 0.02 0.01 0.28 0.01 0.30 0.00
-1.2: 0.83 0.02 0.01 0.24 0.01 0.30 0.00
-1.0: 0.89 0.02 0.01 0.29 0.01 0.30 0.00
-0.8: 0.75 0.02 0.01 0.33 0.01 0.19 0.00
-0.6: 0.54 0.02 0.00 0.27 0.01 0.11 0.00
-0.4: 0.31 0.01 0.00 0.16 0.01 0.07 0.00
-0.2: 0.07 0.00 0.00 0.03 0.00 0.02 0.00
0.0: 0.02 0.00 0.00 0.01 0.00 0.01 0.00
1.4: 0.01 0.00 0.00 0.00 0.00 0.00 0.00
1.6: 0.16 0.02 0.01 0.02 0.00 0.03 0.01
1.8: 0.48 0.06 0.02 0.05 0.01 0.08 0.02
2.0: 0.51 0.07 0.03 0.05 0.01 0.08 0.02
2.2: 0.67 0.08 0.04 0.08 0.02 0.11 0.02
2.4: 0.81 0.09 0.05 0.10 0.02 0.14 0.02
2.6: 0.82 0.09 0.05 0.11 0.02 0.16 0.02
2.8: 0.68 0.07 0.05 0.08 0.02 0.14 0.02
3.0: 0.53 0.06 0.05 0.05 0.01 0.09 0.01
3.2: 0.40 0.05 0.05 0.03 0.01 0.04 0.01
3.4: 0.34 0.04 0.05 0.02 0.01 0.03 0.01
3.6: 0.22 0.03 0.03 0.02 0.00 0.02 0.01
3.8: 0.25 0.03 0.04 0.02 0.00 0.02 0.01
4.0: 0.32 0.02 0.06 0.02 0.00 0.01 0.01
4.2: 0.45 0.03 0.09 0.03 0.00 0.02 0.02
4.4: 0.28 0.02 0.05 0.02 0.00 0.01 0.01
4.6: 0.18 0.01 0.03 0.01 0.00 0.01 0.01
4.8: 0.16 0.01 0.02 0.01 0.00 0.00 0.01
5.0: 0.22 0.01 0.03 0.02 0.00 0.00 0.01
5.2: 0.28 0.02 0.04 0.02 0.00 0.01 0.01
5.4: 0.20 0.01 0.03 0.01 0.00 0.00 0.01
5.6: 0.23 0.02 0.03 0.02 0.00 0.01 0.01
5.8: 0.22 0.03 0.02 0.01 0.00 0.01 0.01
6.0: 0.25 0.03 0.02 0.01 0.00 0.01 0.02
6.2: 0.30 0.02 0.03 0.02 0.00 0.01 0.02
6.4: 0.39 0.02 0.04 0.01 0.00 0.01 0.03
6.6: 0.60 0.03 0.05 0.02 0.00 0.02 0.05
6.8: 0.70 0.02 0.05 0.03 0.00 0.02 0.07

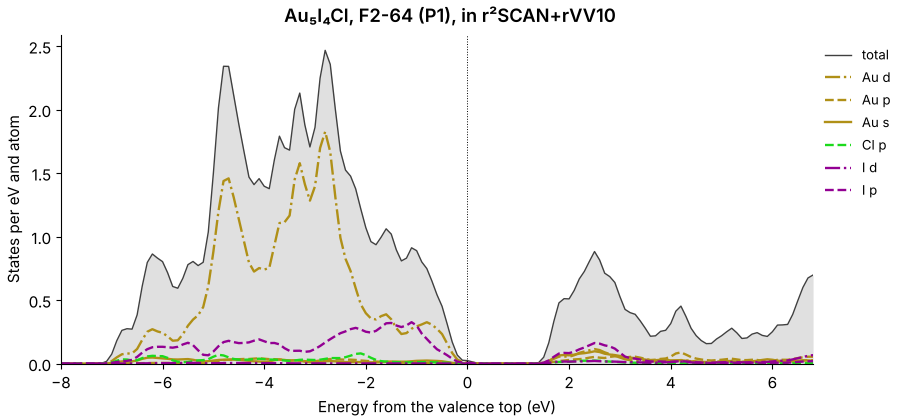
Density of states of F2-64, smeared by 0.1 eV. The gap on the k-mesh is 1.60 eV. The valence top has most weight on Au d, and the conduction bottom on I p. No bands along a path were calculated for this cell of 40 atoms.

S480, an ordered state, has 20 atoms in the cell that was calculated.
Its relaxation, from the learned potential's structure, with the volume in Å³/atom, the pressure in GPa, the largest force in eV/Å and the energy in meV/atom above the last step's:
30.110 +1.28 0.346 +3.45
30.716 +0.89 0.355 +2.74
30.753 +0.26 0.096 +0.21
30.858 -0.01 0.004 0.00
Relaxed:
Cmm2; a 5.986, b 6.072, c 33.962, α 90.0, β 90.0, γ 90.0
Au 4e 0.500 0.253 0.991
Au 4d 0.250 0.000 0.198
Au 4d 0.752 0.000 0.408
Au 4d 0.248 0.000 0.597
Au 4e 0.500 0.251 0.803
I 2b 0.500 0.000 0.053
I 2b 0.500 0.000 0.261
I 2b 0.500 0.000 0.472
I 2b 0.500 0.000 0.659
I 2b 0.500 0.000 0.866
I 2a 0.000 0.000 0.134
I 2a 0.000 0.000 0.344
I 2a 0.000 0.000 0.740
Cl 2a 0.000 0.000 0.542
Cl 2a 0.000 0.000 0.937
Au has 2 I/Cl at 2.37–2.63 Å.
By those neighbours, the Au polyhedra share corners with one another and form chains. All the bonds between cations and anions together form chains.

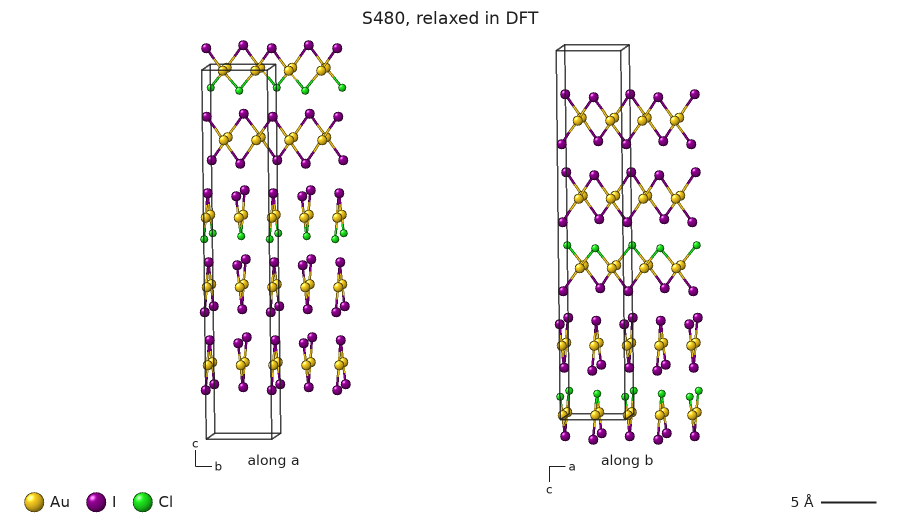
S480, relaxed in DFT, seen along a (left) and along b (right), with its conventional cell outlined.

Volume 30.86 Å³/atom. Energy +4.7 meV/atom above DFT's lowest, where the learned potential had +3.6 above its own lowest of these.
On the final k-mesh, 6×6×1, the largest force is 0.009 eV/Å.
The gap is 1.27 eV, and the smallest direct one 1.56 eV.
The valence top lies at Z, and is, by the weights at the k-mesh's own edge, 55% Au d, 40% I p and 3% Au s. Its inverse masses along x, y and z are 3.56, 2.15 and 0.00 per electron mass.
The conduction bottom lies at R, and is, by the weights at the k-mesh's own edge, 26% Au d, 24% Au s, 23% I p, 10% Cl p and 6% I d. Its inverse masses along x, y and z are 1.32, 1.63 and 1.95 per electron mass.
The relaxation and the bands in r²SCAN+rVV10 took 1659 s on 16 CPU cores (AMD EPYC).
In our DFT code, on that code's own k-mesh, r²SCAN without rVV10 gives a gap of 1.31 eV and the hybrid with 16.3% exact exchange 2.28 eV. That share is 1/ε∞, with ε∞ = 6.12 from r²SCAN's linear response for F1-1, since this one's own ε∞ wasn't calculated. Adding the shift gives 2.24 eV.
The bands nearest the valence top, in eV from it:
Γ: -1.18 -1.02 -0.74 -0.62 -0.50 -0.41 -0.17 0.00 1.56 1.79 2.00 2.44 2.59 2.72 2.85 2.97
Y: -1.22 -1.16 -0.90 -0.76 -0.73 -0.69 -0.38 -0.34 1.76 1.77 1.81 1.84 1.99 2.02 2.13 2.22
C_0: -1.22 -1.16 -0.90 -0.77 -0.73 -0.69 -0.38 -0.34 1.73 1.77 1.81 1.88 1.97 2.02 2.15 2.22
SIGMA_0: -1.22 -1.16 -0.90 -0.77 -0.73 -0.69 -0.38 -0.34 1.73 1.77 1.81 1.88 1.97 2.02 2.15 2.22
Z: -1.18 -1.02 -0.73 -0.62 -0.50 -0.41 -0.17 0.00 1.58 1.73 2.12 2.33 2.60 2.65 2.95 3.07
A_0: -1.24 -1.17 -0.90 -0.77 -0.73 -0.69 -0.38 -0.34 1.73 1.79 1.81 1.88 1.97 1.98 2.11 2.19
E_0: -1.24 -1.17 -0.90 -0.77 -0.73 -0.69 -0.38 -0.34 1.73 1.79 1.81 1.88 1.97 1.98 2.11 2.19
T: -1.24 -1.17 -0.90 -0.76 -0.73 -0.69 -0.38 -0.34 1.77 1.78 1.82 1.83 1.98 2.00 2.07 2.19
S: -1.66 -1.53 -1.50 -1.39 -1.35 -1.21 -1.15 -1.05 1.31 1.48 1.60 1.85 1.97 2.22 2.23 2.46
R: -1.66 -1.53 -1.50 -1.39 -1.35 -1.21 -1.15 -1.05 1.27 1.59 1.60 1.84 1.87 2.19 2.34 2.51
0.5 of the way from Γ to Y: -1.60 -1.51 -1.27 -1.12 -1.06 -1.01 -0.70 -0.61 1.85 2.13 2.29 2.42 2.43 2.71 2.79 2.99
0.5 of the way from Y to C_0: -1.22 -1.16 -0.90 -0.77 -0.73 -0.69 -0.38 -0.34 1.75 1.77 1.81 1.85 1.98 2.02 2.14 2.22
0.5 of the way from SIGMA_0 to Γ: -1.66 -1.47 -1.36 -1.31 -0.99 -0.96 -0.89 -0.52 1.91 2.02 2.13 2.41 2.44 2.61 2.66 2.88
0.5 of the way from Γ to Z: -1.18 -1.02 -0.73 -0.62 -0.50 -0.41 -0.17 0.00 1.57 1.76 2.06 2.39 2.57 2.70 2.89 3.02
0.5 of the way from Z to A_0: -1.65 -1.47 -1.37 -1.30 -0.99 -0.96 -0.88 -0.52 1.91 2.00 2.14 2.41 2.44 2.61 2.66 2.88
0.5 of the way from E_0 to T: -1.24 -1.17 -0.90 -0.77 -0.73 -0.69 -0.38 -0.34 1.76 1.79 1.81 1.85 1.98 1.99 2.08 2.19
0.5 of the way from T to Y: -1.23 -1.17 -0.90 -0.76 -0.73 -0.69 -0.38 -0.34 1.76 1.78 1.81 1.83 1.99 2.00 2.10 2.21
0.5 of the way from Γ to S: -1.61 -1.51 -1.42 -1.32 -1.16 -0.95 -0.76 -0.59 1.88 2.05 2.14 2.29 2.32 2.53 2.70 2.76
0.5 of the way from S to R: -1.66 -1.53 -1.50 -1.39 -1.35 -1.21 -1.15 -1.05 1.29 1.53 1.60 1.86 1.91 2.20 2.28 2.49
0.5 of the way from R to Z: -1.61 -1.51 -1.43 -1.31 -1.17 -0.95 -0.76 -0.59 1.88 2.04 2.15 2.28 2.35 2.56 2.62 2.76
0.5 of the way from Z to T: -1.60 -1.51 -1.27 -1.12 -1.07 -1.01 -0.70 -0.61 1.85 2.13 2.30 2.42 2.43 2.71 2.79 2.99
The density of states per eV and atom, smeared by 0.1 eV, against the energy in eV from the valence top. An orbital's share counts only what lies in the atoms' spheres. Energies with no states are left out. Columns: total, Cl p, I p, Au s, Au p, Au d.
-7.4: 0.01 0.00 0.00 0.00 0.00 0.00
-7.2: 0.09 0.01 0.01 0.01 0.00 0.02
-7.0: 0.27 0.03 0.02 0.01 0.00 0.08
-6.8: 0.56 0.07 0.05 0.03 0.00 0.16
-6.6: 0.76 0.10 0.08 0.04 0.00 0.22
-6.4: 0.62 0.06 0.08 0.03 0.00 0.19
-6.2: 0.48 0.01 0.10 0.03 0.00 0.15
-6.0: 0.64 0.01 0.15 0.04 0.00 0.20
-5.8: 0.70 0.01 0.15 0.03 0.00 0.25
-5.6: 0.89 0.03 0.15 0.03 0.00 0.38
-5.4: 0.91 0.04 0.10 0.02 0.01 0.44
-5.2: 1.22 0.05 0.12 0.02 0.02 0.64
-5.0: 1.72 0.04 0.16 0.03 0.02 1.00
-4.8: 1.98 0.03 0.18 0.03 0.03 1.19
-4.6: 2.02 0.04 0.20 0.03 0.04 1.18
-4.4: 1.67 0.04 0.19 0.02 0.04 0.94
-4.2: 1.47 0.03 0.17 0.02 0.03 0.82
-4.0: 1.27 0.02 0.13 0.02 0.03 0.76
-3.8: 1.66 0.02 0.13 0.02 0.03 1.09
-3.6: 2.19 0.03 0.13 0.03 0.03 1.53
-3.4: 2.18 0.03 0.12 0.02 0.02 1.59
-3.2: 2.38 0.04 0.13 0.02 0.03 1.77
-3.0: 2.29 0.05 0.17 0.02 0.03 1.64
-2.8: 1.84 0.06 0.17 0.01 0.03 1.22
-2.6: 1.58 0.06 0.21 0.01 0.03 0.92
-2.4: 1.18 0.04 0.23 0.01 0.03 0.57
-2.2: 1.07 0.04 0.24 0.01 0.02 0.46
-2.0: 1.04 0.02 0.29 0.01 0.02 0.40
-1.8: 0.93 0.01 0.29 0.01 0.01 0.33
-1.6: 0.98 0.01 0.35 0.02 0.01 0.29
-1.4: 0.87 0.01 0.31 0.02 0.01 0.26
-1.2: 0.91 0.01 0.27 0.03 0.01 0.33
-1.0: 0.63 0.01 0.17 0.02 0.01 0.26
-0.8: 0.53 0.01 0.12 0.02 0.00 0.25
-0.6: 0.23 0.00 0.05 0.01 0.00 0.11
-0.4: 0.16 0.00 0.04 0.01 0.00 0.08
-0.2: 0.03 0.00 0.01 0.00 0.00 0.01
0.0: 0.01 0.00 0.00 0.00 0.00 0.01
1.2: 0.01 0.00 0.00 0.00 0.00 0.00
1.4: 0.10 0.00 0.01 0.01 0.00 0.01
1.6: 0.38 0.01 0.05 0.05 0.01 0.04
1.8: 0.62 0.02 0.09 0.08 0.03 0.07
2.0: 0.68 0.02 0.11 0.09 0.03 0.08
2.2: 0.73 0.02 0.13 0.09 0.04 0.09
2.4: 0.77 0.02 0.15 0.09 0.04 0.09
2.6: 0.75 0.02 0.15 0.08 0.05 0.09
2.8: 0.59 0.01 0.10 0.07 0.05 0.05
3.0: 0.45 0.01 0.05 0.05 0.06 0.03
3.2: 0.41 0.01 0.04 0.04 0.05 0.03
3.4: 0.30 0.00 0.03 0.03 0.04 0.02
3.6: 0.34 0.00 0.02 0.02 0.06 0.02
3.8: 0.33 0.00 0.02 0.02 0.07 0.02
4.0: 0.26 0.00 0.01 0.02 0.05 0.02
4.2: 0.22 0.00 0.01 0.02 0.04 0.02
4.4: 0.26 0.00 0.01 0.01 0.04 0.02
4.6: 0.25 0.00 0.01 0.01 0.04 0.02
4.8: 0.21 0.00 0.01 0.01 0.03 0.02
5.0: 0.24 0.00 0.01 0.02 0.03 0.02
5.2: 0.19 0.00 0.01 0.03 0.02 0.01
5.4: 0.18 0.00 0.01 0.02 0.02 0.01
5.6: 0.30 0.00 0.01 0.03 0.03 0.02
5.8: 0.30 0.00 0.01 0.03 0.03 0.01
6.0: 0.32 0.00 0.01 0.02 0.03 0.01
6.2: 0.35 0.00 0.01 0.01 0.03 0.02

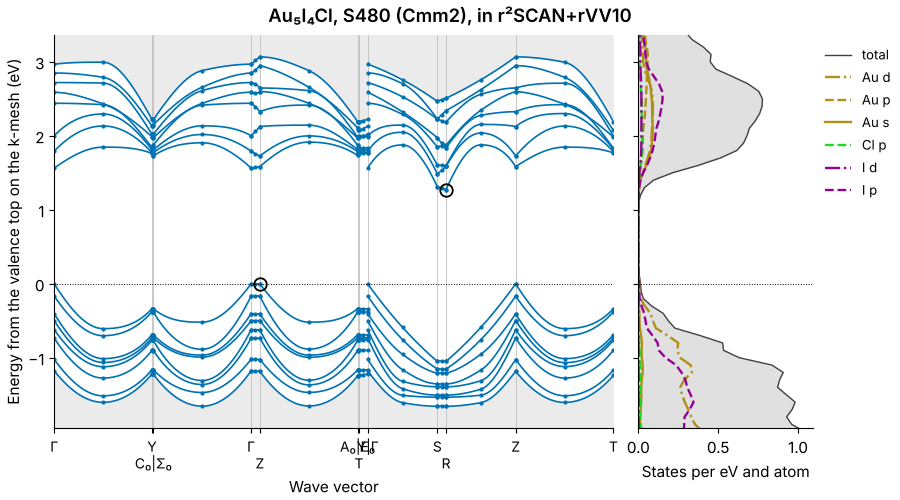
Bands and density of states of S480, in its cell of 20 atoms. The gap is 1.27 eV and indirect. The valence top lies at Z with most weight on Au d, and the conduction bottom at R with most on Au d. Dots are calculated levels and lines join them in order of energy; only 16 bands round the valence top were kept, and any others lie in the grey areas. Rings mark the band edges.

S531, an ordered state, has 20 atoms in the cell that was calculated.
Relaxed:
Cmm2; a 5.941, b 6.092, c 34.100, α 90.0, β 90.0, γ 90.0
Au 4d 0.751 0.000 0.498
Au 4d 0.251 0.000 0.709
Au 4d 0.750 0.000 0.897
Au 4d 0.251 0.000 0.105
Au 4e 0.500 0.251 0.290
I 2a 0.000 0.000 0.562
I 2b 0.500 0.000 0.645
I 2a 0.000 0.000 0.772
I 2a 0.000 0.000 0.959
I 2b 0.500 0.000 0.042
I 2b 0.500 0.000 0.227
I 2b 0.500 0.000 0.434
I 2a 0.000 0.000 0.353
Cl 2b 0.500 0.000 0.843
Cl 2a 0.000 0.000 0.159
Au has 2 I/Cl at 2.37–2.63 Å.
By those neighbours, the Au polyhedra share corners with one another and form chains. All the bonds between cations and anions together form chains.
Volume 30.86 Å³/atom. Energy +5.8 meV/atom above DFT's lowest, where the learned potential had +4.8 above its own lowest of these.
On the final k-mesh, 6×6×1, the largest force is 0.009 eV/Å.
The gap is 1.09 eV, and the smallest direct one 1.27 eV.
The valence top lies at Γ, and is, by the weights at the k-mesh's own edge, 54% Au d, 42% I p and 3% Au s. Its inverse masses along x, y and z are 3.80, 2.02 and 0.01 per electron mass.
The conduction bottom lies at R, and is, by the weights at the k-mesh's own edge, 27% Au s, 24% Au d, 17% Cl p, 13% I p and 7% Au p. Its inverse masses along x, y and z are 1.56, 0.91 and 0.05 per electron mass.
The relaxation and the bands in r²SCAN+rVV10 took 1618 s on 16 CPU cores (AMD EPYC).
In our DFT code, on that code's own k-mesh, r²SCAN without rVV10 gives a gap of 1.10 eV and the hybrid with 16.3% exact exchange 2.07 eV. That share is 1/ε∞, with ε∞ = 6.12 from r²SCAN's linear response for F1-1, since this one's own ε∞ wasn't calculated. Adding the shift gives 2.06 eV.

S575, an ordered state, has 40 atoms in the cell that was calculated.
Relaxed:
P1; a 5.966, b 15.049, c 15.222, α 112.5, β 100.0, γ 90.7
Au 0.857 0.004 0.201
Au 0.361 0.004 0.201
Au 0.163 0.505 0.303
Au 0.253 0.501 0.513
Au 0.067 0.003 0.600
Au 0.554 0.003 0.601
Au 0.312 0.491 0.717
Au 0.157 0.373 0.821
Au 0.261 0.008 0.002
Au 0.765 0.008 0.002
Au 0.585 0.519 0.080
Au 0.664 0.507 0.304
Au 0.455 0.998 0.399
Au 0.957 0.999 0.399
Au 0.753 0.507 0.514
Au 0.811 0.506 0.718
Au 0.665 0.006 0.801
Au 0.165 0.005 0.801
Au 0.729 0.625 0.942
Au 0.086 0.500 0.077
I 0.172 0.842 0.331
I 0.088 0.360 0.134
I 0.240 0.654 0.469
I 0.142 0.160 0.266
I 0.385 0.849 0.748
I 0.259 0.346 0.552
I 0.574 0.846 0.134
I 0.534 0.365 0.923
I 0.643 0.655 0.253
I 0.545 0.163 0.060
I 0.780 0.851 0.542
I 0.678 0.356 0.349
I 0.833 0.659 0.679
I 0.742 0.153 0.473
I 0.983 0.850 0.945
I 0.943 0.161 0.849
Cl 0.379 0.636 0.858
Cl 0.339 0.141 0.655
Cl 0.800 0.352 0.722
Cl 0.083 0.636 0.036
Au has 2 I/Cl at 2.30–2.64 Å.
By those neighbours, the Au polyhedra share corners with one another and form chains. All the bonds between cations and anions together form chains.
Volume 30.97 Å³/atom. Energy +5.8 meV/atom above DFT's lowest, where the learned potential had +5.2 above its own lowest of these.
On the final k-mesh, 4×2×2, the largest force is 0.024 eV/Å.
The gap is 1.70 eV, and the smallest direct one 1.85 eV.
The valence top lies at k = (0.000, 0.000, 0.000) in the calculated cell's axes, and is, by the weights at the k-mesh's own edge, 55% Au d and 40% I p. Its inverse masses along x, y and z are 2.67, 0.49 and 1.74 per electron mass.
The conduction bottom lies at k = (0.500, 0.500, 0.000) in the calculated cell's axes, and is, by the weights at the k-mesh's own edge, 27% I p, 24% Au d, 24% Au s, 7% Au p and 6% I d. Its inverse masses along x, y and z are 1.08, 2.42 and 0.61 per electron mass.
The relaxation and the bands in r²SCAN+rVV10 took 19265 s on 16 CPU cores (AMD EPYC), not counting earlier runs of it.
In our DFT code, on that code's own k-mesh, r²SCAN without rVV10 gives a gap of 1.84 eV and the hybrid with 16.3% exact exchange 2.81 eV. That share is 1/ε∞, with ε∞ = 6.12 from r²SCAN's linear response for F1-1, since this one's own ε∞ wasn't calculated. Adding the shift gives 2.66 eV.

S680, an ordered state, has 20 atoms in the cell that was calculated.
Relaxed:
P1; a 4.251, b 4.261, c 34.519, α 89.9, β 86.6, γ 88.8
Au 0.859 0.258 0.025
Au 0.481 0.255 0.803
Au 0.584 0.255 0.594
Au 0.185 0.258 0.389
Au 0.784 0.259 0.185
Au 0.360 0.757 0.025
Au 0.981 0.755 0.802
Au 0.083 0.756 0.594
Au 0.685 0.758 0.389
Au 0.284 0.758 0.185
I 0.638 0.506 0.963
I 0.261 0.505 0.740
I 0.365 0.507 0.531
I 0.465 0.508 0.326
I 0.701 0.005 0.866
I 0.802 0.004 0.657
I 0.905 0.008 0.451
I 0.004 0.008 0.246
Cl 0.560 0.509 0.131
Cl 0.085 0.008 0.078
Au has 2 I/Cl at 2.37–2.63 Å.
By those neighbours, the Au polyhedra share corners with one another and form chains. All the bonds between cations and anions together form chains.
Volume 31.20 Å³/atom. Energy +7.8 meV/atom above DFT's lowest, where the learned potential had +7.2 above its own lowest of these.
On the final k-mesh, 6×6×1, the largest force is 0.011 eV/Å.
The gap is 1.63 eV, and the smallest direct one 1.85 eV.
The valence top lies at X, and is, by the weights at the k-mesh's own edge, 61% Au d, 25% I p, 10% Cl p and 3% Au s. Its inverse masses along x, y and z are 2.46, 2.73 and 0.40 per electron mass.
The conduction bottom lies at V_2, and is, by the weights at the k-mesh's own edge, 33% I p, 24% Au d, 22% Au s, 7% I d and 6% I s. Its inverse masses along x, y and z are 0.59, -0.19 and 0.77 per electron mass.
The relaxation and the bands in r²SCAN+rVV10 took 2043 s on 16 CPU cores (AMD EPYC).
In our DFT code, on that code's own k-mesh, r²SCAN without rVV10 gives a gap of 1.66 eV and the hybrid with 16.3% exact exchange 2.63 eV. That share is 1/ε∞, with ε∞ = 6.12 from r²SCAN's linear response for F1-1, since this one's own ε∞ wasn't calculated. Adding the shift gives 2.60 eV.

S685, an ordered state, has 10 atoms in the cell that was calculated.
Relaxed:
P1; a 6.890, b 6.913, c 8.378, α 66.9, β 65.9, γ 61.4
Au 0.858 0.747 0.140
Au 0.562 0.469 0.531
Au 0.107 0.648 0.779
Au 0.989 0.522 0.482
Au 0.166 0.075 0.718
I 0.766 0.865 0.633
I 0.069 0.007 0.063
I 0.281 0.152 0.367
I 0.487 0.368 0.877
Cl 0.620 0.551 0.219
Au has 2 I/Cl at 2.35–2.64 Å.
By those neighbours, the Au polyhedra share corners with one another and form chains. All the bonds between cations and anions together form chains.
Volume 31.00 Å³/atom. Energy +8.8 meV/atom above DFT's lowest, where the learned potential had +9.4 above its own lowest of these.
On the final k-mesh, 4×4×3, the largest force is 0.004 eV/Å.
The gap is 2.10 eV, and the smallest direct one 2.18 eV.
The valence top lies at Y, and is, by the weights at the k-mesh's own edge, 60% Au d, 29% I p and 7% Au s. Its inverse masses along x, y and z are 0.58, 1.30 and -0.05 per electron mass.
The conduction bottom lies at X, and is, by the weights at the k-mesh's own edge, 28% I p, 26% Au d, 18% Au s, 12% Au p and 6% I s. Its inverse masses along x, y and z are 2.68, 3.07 and 2.32 per electron mass.
The relaxation and the bands in r²SCAN+rVV10 took 616 s on 16 CPU cores (AMD EPYC).
In our DFT code, on that code's own k-mesh, r²SCAN without rVV10 gives a gap of 2.21 eV and the hybrid with 16.3% exact exchange 3.13 eV. That share is 1/ε∞, with ε∞ = 6.12 from r²SCAN's linear response for F1-1, since this one's own ε∞ wasn't calculated. Adding the shift gives 3.02 eV.

S686, an ordered state, has 40 atoms in the cell that was calculated.
Relaxed:
P1; a 9.410, b 9.910, c 14.001, α 104.2, β 96.8, γ 93.8
Au 0.406 0.047 0.509
Au 0.106 0.974 0.014
Au 0.196 0.692 0.022
Au 0.302 0.373 0.509
Au 0.202 0.656 0.506
Au 0.894 0.545 0.020
Au 0.997 0.253 0.012
Au 0.104 0.956 0.506
Au 0.005 0.261 0.511
Au 0.594 0.230 0.884
Au 0.815 0.834 0.013
Au 0.906 0.542 0.509
Au 0.799 0.875 0.506
Au 0.510 0.763 0.016
Au 0.575 0.484 0.042
Au 0.705 0.155 0.511
Au 0.607 0.452 0.512
Au 0.409 0.294 0.148
Au 0.456 0.045 0.996
Au 0.501 0.770 0.509
I 0.391 0.793 0.179
I 0.372 0.373 0.895
I 0.330 0.158 0.363
I 0.290 0.579 0.667
I 0.164 0.394 0.170
I 0.236 0.950 0.857
I 0.097 0.742 0.353
I 0.104 0.169 0.661
I 0.983 0.974 0.173
I 0.020 0.546 0.865
I 0.877 0.761 0.649
I 0.827 0.112 0.854
I 0.672 0.349 0.666
I 0.647 0.172 0.150
I 0.629 0.729 0.852
I 0.542 0.566 0.363
Cl 0.920 0.346 0.372
Cl 0.780 0.567 0.164
Cl 0.731 0.972 0.368
Cl 0.477 0.958 0.650
Au has 2 I/Cl at 2.37–2.63 Å.
By those neighbours, the Au polyhedra share corners with one another and form chains. All the bonds between cations and anions together form chains.
Volume 31.26 Å³/atom. Energy +11.1 meV/atom above DFT's lowest, where the learned potential had +10.6 above its own lowest of these.
On the final k-mesh, 3×3×2, the largest force is 0.025 eV/Å.
The gap is 1.88 eV, and the smallest direct one 1.90 eV.
The valence top lies at k = (0.000, 0.000, 0.000) in the calculated cell's axes, and is, by the weights at the k-mesh's own edge, 61% Au d, 30% I p and 5% Cl p. Its inverse masses along x, y and z are 2.73, 2.06 and 0.23 per electron mass.
The conduction bottom lies at k = (0.000, 0.000, 0.500) in the calculated cell's axes, and is, by the weights at the k-mesh's own edge, 28% I p, 24% Au d, 22% Au s, 8% Au p and 6% I s. Its inverse masses along x, y and z are 2.21, 0.94 and -0.51 per electron mass.
The relaxation and the bands in r²SCAN+rVV10 took 11762 s on 16 CPU cores (Intel(R) Xeon(R) Processor).
In our DFT code, on that code's own k-mesh, r²SCAN without rVV10 gives a gap of 1.89 eV and the hybrid with 16.3% exact exchange 2.88 eV. That share is 1/ε∞, with ε∞ = 6.12 from r²SCAN's linear response for F1-1, since this one's own ε∞ wasn't calculated. Adding the shift gives 2.88 eV.

S702, an ordered state of polymorph S686, has 40 atoms in the cell that was calculated.
Relaxed:
P1; a 9.463, b 9.827, c 14.057, α 104.2, β 97.3, γ 93.3
Au 0.298 0.595 0.499
Au 0.198 0.912 0.008
Au 0.896 0.573 0.367
Au 0.896 0.809 0.996
Au 0.750 0.383 0.473
Au 0.595 0.715 0.001
Au 0.403 0.313 0.496
Au 0.297 0.611 0.002
Au 0.109 0.171 0.495
Au 0.999 0.508 0.003
Au 0.809 0.101 0.494
Au 0.700 0.404 0.996
Au 0.489 0.028 0.501
Au 0.406 0.292 0.999
Au 0.180 0.881 0.506
Au 0.109 0.190 0.008
Au 0.871 0.824 0.528
Au 0.805 0.085 0.992
Au 0.711 0.635 0.629
Au 0.501 0.001 0.001
I 0.204 0.710 0.851
I 0.125 0.446 0.346
I 0.471 0.743 0.651
I 0.383 0.502 0.149
I 0.622 0.511 0.846
I 0.528 0.285 0.338
I 0.941 0.504 0.628
I 0.792 0.295 0.143
I 0.025 0.289 0.858
I 0.281 0.307 0.653
I 0.429 0.090 0.842
I 0.301 0.885 0.352
I 0.690 0.129 0.653
I 0.575 0.914 0.161
I 0.673 0.718 0.376
I 0.971 0.720 0.153
Cl 0.932 0.075 0.353
Cl 0.184 0.103 0.149
Cl 0.822 0.893 0.852
Cl 0.073 0.906 0.654
Au has 2 I/Cl at 2.38–2.64 Å.
By those neighbours, the Au polyhedra share corners with one another and form chains. All the bonds between cations and anions together form chains.
Volume 31.29 Å³/atom. Energy +13.1 meV/atom above DFT's lowest, where the learned potential had +12.3 above its own lowest of these.
On the final k-mesh, 3×3×2, the largest force is 0.019 eV/Å.
The gap is 1.79 eV, and the smallest direct one 1.81 eV.
The valence top lies at k = (0.000, 0.000, 0.000) in the calculated cell's axes, and is, by the weights at the k-mesh's own edge, 60% Au d, 32% I p, 4% Cl p and 3% Au s. Its inverse masses along x, y and z are 2.68, 2.04 and 0.16 per electron mass.
The conduction bottom lies at k = (0.000, 0.000, 0.500) in the calculated cell's axes, and is, by the weights at the k-mesh's own edge, 28% I p, 24% Au d, 22% Au s, 8% Au p and 6% I d. Its inverse masses along x, y and z are 2.00, 0.97 and 0.28 per electron mass.
The relaxation and the bands in r²SCAN+rVV10 took 10879 s on 16 CPU cores (Intel(R) Xeon(R) Processor @ 2.80GHz).
In our DFT code, on that code's own k-mesh, r²SCAN without rVV10 gives a gap of 1.80 eV and the hybrid with 16.3% exact exchange 2.78 eV. That share is 1/ε∞, with ε∞ = 6.12 from r²SCAN's linear response for F1-1, since this one's own ε∞ wasn't calculated. Adding the shift gives 2.77 eV.

S722, an ordered state, has 20 atoms in the cell that was calculated.
Relaxed:
P-1; a 8.068, b 8.610, c 9.713, α 69.3, β 76.1, γ 89.6
Au 2i 0.039 0.110 0.057
Au 2i 0.276 0.099 0.782
Au 2i 0.192 0.098 0.324
Au 2i 0.592 0.323 0.637
Au 2i 0.845 0.216 0.828
I 2i 0.136 0.366 0.118
I 2i 0.287 0.852 0.524
I 2i 0.877 0.677 0.394
I 2i 0.592 0.163 0.068
Cl 2i 0.498 0.512 0.749
Au has 1 or 2 I/Cl at 2.29–2.65 Å.
By those neighbours, the Au polyhedra share corners with one another and form isolated groups. All the bonds between cations and anions together form isolated groups.
Volume 30.53 Å³/atom. Energy +12.2 meV/atom above DFT's lowest, where the learned potential had +14.1 above its own lowest of these.
On the final k-mesh, 3×3×3, the largest force is 0.022 eV/Å.
The gap is 0.61 eV, and direct.
The valence top lies at V_2, and is, by the weights at the k-mesh's own edge, 54% Au d, 32% I p, 9% Au s and 3% Cl p. Its inverse masses along x, y and z are 1.16, 0.68 and 0.92 per electron mass.
The conduction bottom lies at V_2, and is, by the weights at the k-mesh's own edge, 43% Au d, 25% I p, 17% Au s and 11% Au p. Its inverse masses along x, y and z are 1.79, 1.32 and 1.63 per electron mass.
The relaxation and the bands in r²SCAN+rVV10 took 4353 s on 16 CPU cores (AMD EPYC).
In our DFT code, on that code's own k-mesh, r²SCAN without rVV10 gives a gap of 0.61 eV and the hybrid with 16.3% exact exchange 1.34 eV. That share is 1/ε∞, with ε∞ = 6.12 from r²SCAN's linear response for F1-1, since this one's own ε∞ wasn't calculated. Adding the shift gives 1.34 eV.
